# Inelastic neutron scattering: BaSr2Br3Cl3, polymorph F1

The nominal charges in BaSr2Br3Cl3 are Ba +2, Sr +2, Br -1 and Cl -1.

The phonons here are calculated in the learned interatomic potential that was used for the structure search.

A neutron that creates a phonon loses that phonon's energy, so the scattering at each momentum transfer Q maps the spectrum. For one mode of angular frequency ω and eigenvector e, the strength is |Σ b·exp(−Q·U·Q/2)·(Q·e)/√m|²·(n + 1)·ħ/(2ω). Σ runs over the primitive cell's N atoms, b is the natural element's coherent scattering length in pymatgen's table, U the atom's mean square displacement, m its mass and n the mode's occupation. The dynamical matrix is taken at Q with the atoms' positions in its phases, so e already holds the phase factor through which the atoms interfere. S(Q, E) is the sum of the strengths in an energy bin, averaged over the directions of Q, and divided by N and by the bin's width. Modes under 0.1 THz are left out.

Polymorph F1 is an ensemble of orderings. This covers ordering F1-22 (P1, 36 atoms) and ordering F1-1 (P-1, 36 atoms), which stand for 92% and 8% of its weight at 300 K, each for itself and for any uncalculated orderings that are assigned to it.

## Ordering F1-22

The phonons are the learned potential's, from a supercell of 180 atoms. In each of 40 shells of Q, 0.25 1/Å thick, 100 vectors were drawn at random. The table gives S(Q, E) in thousandths of fm² per meV and atom, averaged over ranges of Q in 1/Å. Empty rows are skipped. Below the optical modes the scattering comes from few of the vectors, and is the least sure. Warming fills the low modes, but its thermal factor also weakens every one-phonon line, so the warm spectrum can lie under the cold one at high energies.

| Energy (meV) | 20 K, Q 0 to 2 | 20 K, Q 2 to 4 | 20 K, Q 4 to 6 | 20 K, Q 6 to 8 | 20 K, Q 8 to 10 | 300 K, Q 2 to 10 |
| --- | --- | --- | --- | --- | --- | --- |
| 0.0 to 0.7 | 0.1 | 34.5 | 0.1 | 83.8 | 190.7 | 440.0 |
| 0.7 to 1.4 | 0.2 | 37.4 | 52.8 | 95.7 | 215.4 | 585.5 |
| 1.4 to 2.2 | 0.5 | 18.0 | 57.9 | 58.1 | 179.2 | 375.4 |
| 2.2 to 2.9 | 1.0 | 37.8 | 89.2 | 77.8 | 201.9 | 445.1 |
| 2.9 to 3.6 | 0.6 | 28.1 | 102.9 | 122.8 | 244.5 | 451.3 |
| 3.6 to 4.3 | 1.0 | 35.0 | 118.4 | 180.1 | 235.8 | 476.5 |
| 4.3 to 5.0 | 1.7 | 52.3 | 123.6 | 220.2 | 314.9 | 520.6 |
| 5.0 to 5.8 | 3.6 | 55.7 | 128.9 | 271.0 | 349.5 | 522.5 |
| 5.8 to 6.5 | 4.7 | 72.4 | 187.1 | 353.4 | 552.4 | 673.6 |
| 6.5 to 7.2 | 6.7 | 84.7 | 195.7 | 378.1 | 639.4 | 685.0 |
| 7.2 to 7.9 | 7.6 | 94.1 | 248.8 | 456.3 | 661.9 | 724.0 |
| 7.9 to 8.6 | 8.5 | 87.8 | 231.5 | 429.7 | 643.4 | 634.6 |
| 8.6 to 9.4 | 9.3 | 98.6 | 242.8 | 488.6 | 677.9 | 640.1 |
| 9.4 to 10.1 | 11.1 | 97.3 | 240.9 | 457.1 | 703.4 | 588.2 |
| 10.1 to 10.8 | 10.7 | 86.2 | 237.9 | 445.3 | 650.4 | 525.8 |
| 10.8 to 11.5 | 13.8 | 103.4 | 280.3 | 495.0 | 765.2 | 578.0 |
| 11.5 to 12.2 | 11.6 | 85.0 | 225.4 | 395.7 | 601.9 | 442.9 |
| 12.2 to 13.0 | 10.7 | 72.1 | 188.4 | 336.3 | 515.5 | 357.8 |
| 13.0 to 13.7 | 7.7 | 50.1 | 134.1 | 238.2 | 341.3 | 240.4 |
| 13.7 to 14.4 | 4.8 | 40.7 | 99.6 | 177.2 | 256.2 | 176.5 |
| 14.4 to 15.1 | 4.6 | 37.7 | 103.7 | 178.5 | 266.5 | 174.0 |
| 15.1 to 15.8 | 2.3 | 22.3 | 53.5 | 105.2 | 187.5 | 103.4 |
| 15.8 to 16.6 | 2.3 | 22.4 | 49.5 | 99.6 | 124.0 | 84.6 |
| 16.6 to 17.3 | 1.7 | 16.3 | 41.2 | 81.7 | 106.3 | 67.5 |
| 17.3 to 18.0 | 0.6 | 4.4 | 13.8 | 16.4 | 30.3 | 17.1 |
| 18.7 to 19.4 | 6.5 | 48.2 | 127.1 | 224.4 | 339.1 | 186.1 |
| 19.4 to 20.1 | 12.2 | 92.9 | 227.5 | 440.7 | 609.8 | 342.6 |
| 20.1 to 20.9 | 9.7 | 66.8 | 179.4 | 314.9 | 463.8 | 251.9 |
| 20.9 to 21.6 | 13.7 | 71.6 | 189.8 | 337.5 | 532.5 | 271.3 |
| 21.6 to 22.3 | 9.5 | 55.2 | 158.6 | 257.1 | 393.6 | 204.7 |
| 22.3 to 23.0 | 15.5 | 90.7 | 226.8 | 411.6 | 623.8 | 315.9 |
| 23.0 to 23.7 | 12.6 | 75.0 | 197.9 | 349.2 | 535.4 | 263.0 |
| 23.7 to 24.5 | 19.3 | 105.0 | 265.1 | 490.5 | 716.8 | 353.9 |
| 24.5 to 25.2 | 18.3 | 101.2 | 263.2 | 453.4 | 636.7 | 325.8 |
| 25.2 to 25.9 | 14.4 | 79.1 | 200.8 | 359.4 | 549.7 | 259.1 |
| 25.9 to 26.6 | 7.9 | 50.9 | 110.7 | 201.2 | 305.8 | 143.7 |
| 26.6 to 27.3 | 3.4 | 16.1 | 51.3 | 85.9 | 132.6 | 60.3 |
| 27.3 to 28.1 | 0.4 | 2.7 | 8.0 | 23.4 | 16.6 | 11.1 |

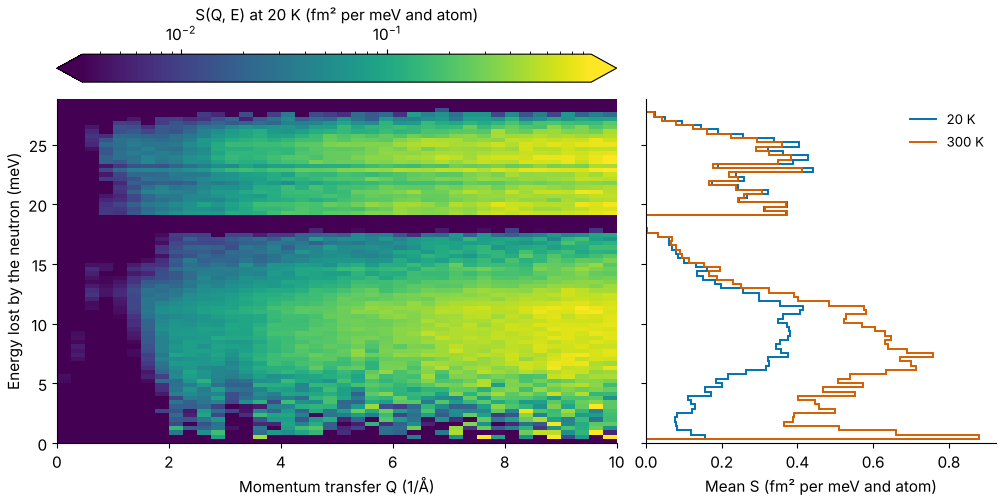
The coherent one-phonon scattering by a powder of ordering F1-22 at 20 K (left, on a logarithmic scale), and its mean over Q from 2 to 10 1/Å at two temperatures (right). The speckle comes from sampling 100 vectors in each shell of Q.

These are the peaks of the mean spectrum at 20 K. A peak is a bin, 0.36 meV wide, that stands over three combined standard errors above the dip between it and any higher one. The search starts after the first bin that lies wholly above 0.1 THz, and at most the ten highest are listed.

| Energy (meV) | THz | S (fm² per meV and atom) | Standard error of S over ten batches of directions |
| --- | --- | --- | --- |
| 9.2 | 2.22 | 0.3798 | ±0.0067 |
| 11.3 | 2.74 | 0.4144 | ±0.0076 |
| 14.6 | 3.52 | 0.1613 | ±0.0052 |
| 19.2 | 4.65 | 0.3694 | ±0.0104 |
| 20.0 | 4.83 | 0.3730 | ±0.0079 |
| 21.0 | 5.09 | 0.3222 | ±0.0070 |
| 22.8 | 5.52 | 0.4399 | ±0.0104 |
| 23.9 | 5.79 | 0.4280 | ±0.0123 |
| 25.0 | 6.05 | 0.4049 | ±0.0100 |

## Ordering F1-1

The phonons are the learned potential's, from a supercell of 180 atoms. In each of 40 shells of Q, 0.25 1/Å thick, 100 vectors were drawn at random. The table gives S(Q, E) in thousandths of fm² per meV and atom, averaged over ranges of Q in 1/Å. Empty rows are skipped. Below the optical modes the scattering comes from few of the vectors, and is the least sure. Warming fills the low modes, but its thermal factor also weakens every one-phonon line, so the warm spectrum can lie under the cold one at high energies.

| Energy (meV) | 20 K, Q 0 to 2 | 20 K, Q 2 to 4 | 20 K, Q 4 to 6 | 20 K, Q 6 to 8 | 20 K, Q 8 to 10 | 300 K, Q 2 to 10 |
| --- | --- | --- | --- | --- | --- | --- |
| 0.0 to 0.7 | 0.1 | 37.5 | 0.5 | 91.5 | 231.7 | 501.4 |
| 0.7 to 1.4 | 0.2 | 38.8 | 47.2 | 62.6 | 218.0 | 523.1 |
| 1.4 to 2.2 | 0.4 | 16.8 | 57.0 | 71.1 | 147.7 | 358.2 |
| 2.2 to 2.9 | 1.0 | 37.8 | 89.4 | 95.3 | 219.2 | 480.5 |
| 2.9 to 3.6 | 0.6 | 29.1 | 103.4 | 101.5 | 233.5 | 425.9 |
| 3.6 to 4.3 | 1.2 | 33.8 | 114.3 | 194.0 | 234.6 | 488.0 |
| 4.3 to 5.0 | 1.8 | 51.9 | 119.3 | 211.0 | 325.7 | 517.3 |
| 5.0 to 5.7 | 3.5 | 59.7 | 144.0 | 283.8 | 356.8 | 555.9 |
| 5.7 to 6.5 | 4.6 | 67.7 | 175.4 | 331.7 | 536.1 | 644.5 |
| 6.5 to 7.2 | 6.6 | 86.7 | 198.0 | 406.9 | 646.9 | 712.5 |
| 7.2 to 7.9 | 7.1 | 91.0 | 242.9 | 433.4 | 626.3 | 696.9 |
| 7.9 to 8.6 | 8.0 | 81.3 | 230.7 | 408.7 | 649.3 | 623.6 |
| 8.6 to 9.3 | 9.6 | 100.6 | 236.3 | 486.0 | 662.2 | 635.3 |
| 9.3 to 10.1 | 9.8 | 90.2 | 239.0 | 463.7 | 680.3 | 582.6 |
| 10.1 to 10.8 | 11.0 | 90.8 | 237.0 | 437.2 | 665.4 | 532.6 |
| 10.8 to 11.5 | 13.4 | 103.5 | 284.5 | 500.8 | 771.1 | 586.8 |
| 11.5 to 12.2 | 12.6 | 91.2 | 239.8 | 411.3 | 648.6 | 471.3 |
| 12.2 to 12.9 | 11.1 | 71.8 | 188.5 | 354.0 | 517.3 | 365.4 |
| 12.9 to 13.6 | 8.6 | 54.3 | 146.5 | 259.5 | 365.2 | 259.5 |
| 13.6 to 14.4 | 4.5 | 37.6 | 95.2 | 149.8 | 234.9 | 159.9 |
| 14.4 to 15.1 | 4.3 | 37.1 | 100.2 | 185.6 | 260.1 | 173.4 |
| 15.1 to 15.8 | 2.2 | 22.8 | 53.7 | 108.2 | 180.7 | 103.4 |
| 15.8 to 16.5 | 2.5 | 23.5 | 48.6 | 98.2 | 132.6 | 85.9 |
| 16.5 to 17.2 | 1.7 | 16.4 | 41.2 | 80.9 | 102.6 | 67.1 |
| 17.2 to 18.0 | 0.6 | 5.1 | 16.8 | 21.9 | 37.5 | 21.7 |
| 18.7 to 19.4 | 4.2 | 32.5 | 80.1 | 151.6 | 238.1 | 126.4 |
| 19.4 to 20.1 | 12.5 | 90.1 | 229.5 | 433.6 | 594.8 | 339.5 |
| 20.1 to 20.8 | 9.5 | 72.8 | 196.8 | 345.7 | 483.8 | 272.5 |
| 20.8 to 21.5 | 12.8 | 66.9 | 172.0 | 323.6 | 509.8 | 257.4 |
| 21.5 to 22.3 | 9.5 | 57.1 | 144.8 | 235.8 | 388.6 | 196.0 |
| 22.3 to 23.0 | 15.9 | 90.7 | 249.4 | 413.5 | 642.2 | 327.8 |
| 23.0 to 23.7 | 16.0 | 102.8 | 263.9 | 511.1 | 768.7 | 374.6 |
| 23.7 to 24.4 | 17.1 | 90.7 | 218.3 | 400.8 | 570.8 | 289.4 |
| 24.4 to 25.1 | 21.2 | 105.1 | 294.3 | 478.6 | 675.8 | 349.7 |
| 25.1 to 25.9 | 12.6 | 75.5 | 177.4 | 346.5 | 528.2 | 244.4 |
| 25.9 to 26.6 | 8.6 | 53.6 | 124.0 | 215.0 | 336.3 | 157.0 |
| 26.6 to 27.3 | 3.3 | 16.1 | 50.4 | 77.7 | 116.7 | 56.0 |
| 27.3 to 28.0 | 0.3 | 2.6 | 6.3 | 20.9 | 16.6 | 9.9 |

These are the peaks of the mean spectrum at 20 K. A peak is a bin, 0.36 meV wide, that stands over three combined standard errors above the dip between it and any higher one. The search starts after the first bin that lies wholly above 0.1 THz, and at most the ten highest are listed.

| Energy (meV) | THz | S (fm² per meV and atom) | Standard error of S over ten batches of directions |
| --- | --- | --- | --- |
| 9.2 | 2.21 | 0.3902 | ±0.0121 |
| 11.0 | 2.65 | 0.4234 | ±0.0073 |
| 14.5 | 3.52 | 0.1575 | ±0.0045 |
| 19.6 | 4.73 | 0.3906 | ±0.0110 |
| 23.2 | 5.60 | 0.4228 | ±0.0105 |
| 24.6 | 5.95 | 0.4288 | ±0.0093 |

## Limits

As a test, six supercells were drawn from the harmonic phonons' own distribution of displacements, with zero-point motion. This is the rms force that the harmonic constants miss in them, as a share of the whole, at the first of 100, 300 and 600 K where it passes 40%. A large share need not shift an element's mean frequency much.

| T (K) | All atoms of ordering F1-22 | Cl | Br | Sr | Ba |
| --- | --- | --- | --- | --- | --- |
| 600 | 43% | 38% | 43% | 46% | 43% |

| T (K) | All atoms of ordering F1-1 | Cl | Br | Sr | Ba |
| --- | --- | --- | --- | --- | --- |
| 600 | 42% | 39% | 43% | 47% | 36% |

The bars cover the sampling alone. Incoherent scattering, absorption, scattering by several phonons and the modes' widths are left out, as is which Q and E an instrument can reach. In ordering F1-22 43% of the rms force at 600 K isn't harmonic, so its values at that temperature and above are rough. In ordering F1-1 42% of the rms force at 600 K isn't harmonic, so its values at that temperature and above are rough. No separate long-range electric term is added to the phonons, so the splitting of longitudinal from transverse optical modes is missing at Γ and rough near it.
